# The statistical mechanics of Ca3Sc2P4O16

The nominal charges in Ca3Sc2P4O16 are Ca +2, Sc +3, P +5 and O -2. This works out the orderings within each of its polymorphs, which polymorph is lowest at each temperature, and whether it would split into other compounds. These energies come from a learned interatomic potential, not from DFT, and are for static structures at zero pressure. Heights are in meV per atom above the lowest state that the search found. A structure is given by its space group, its conventional cell in Å and degrees, and one atom of each site, with its Wyckoff position and fractional coordinates. Wave vectors and meshes refer to the primitive cell that was calculated, which isn't always the one printed. An atom's neighbours are those within 1.2 times the distance of its nearest, with each distance scaled by the two atoms' covalent radii, and any within the sum of those radii.

## Exchanges

The energy in eV to exchange two atoms and relax, from the cheapest to the dearest exchange tried:
In S1, in a cell of 50 atoms: P with Ca, 8.74 to 14.78; P with Sc, 2.55 to 12.88; Ca with Sc, 0.30 to 1.33.
In S2, in a cell of 50 atoms: P with Ca, 5.17 to 13.54; P with Sc, 2.55 to 11.61; Ca with Sc, 0.40 to 1.93.
In S5, in a cell of 50 atoms: P with Ca, 8.85 to 14.06; P with Sc, 5.64 to 11.98; Ca with Sc, 0.32 to 1.20.

## Framework F1

Framework F1 was taken from state S1. In its cell of 50 atoms, Ca and Sc share sites, which gives 210 arrangements. With the shared sites taken as alike it has space group P1, and 1 symmetry operations map the cell on itself. Symmetry leaves 210 distinct ones, and all were relaxed.

At 300 K, kT = 0.02585 eV. For F1, the 10 largest terms g exp(−ΔE/kT), with ΔE in eV for the cell of 50 atoms above its lowest ordering, and g the number of arrangements that an ordering stands for:
1 × exp(−0.0000/0.02585) = 1
1 × exp(−0.2999/0.02585) = 9.142e-06
1 × exp(−0.3431/0.02585) = 1.723e-06
1 × exp(−0.3643/0.02585) = 7.572e-07
1 × exp(−0.5561/0.02585) = 4.558e-10
1 × exp(−0.6664/0.02585) = 6.382e-12
1 × exp(−0.6781/0.02585) = 4.051e-12
1 × exp(−0.7934/0.02585) = 4.693e-14
1 × exp(−0.8007/0.02585) = 3.532e-14
1 × exp(−0.8198/0.02585) = 1.69e-14
The other 200 orderings add 2.376e-14.
Z = 1, so F = −kT ln Z = 0.0000 eV for the cell, or 0.00 meV/atom. The mean ΔE is 0.0000 eV, so S = ln Z + ⟨ΔE⟩/kT = 0.000 + 0.000 = 0.000 k for the cell, against ln 210 = 5.347 k for a random arrangement.

At 900 K, kT = 0.07756 eV. For F1, the 10 largest terms g exp(−ΔE/kT), with ΔE in eV for the cell of 50 atoms above its lowest ordering, and g the number of arrangements that an ordering stands for:
1 × exp(−0.0000/0.07756) = 1
1 × exp(−0.2999/0.07756) = 0.02091
1 × exp(−0.3431/0.07756) = 0.01199
1 × exp(−0.3643/0.07756) = 0.009114
1 × exp(−0.5561/0.07756) = 0.0007696
1 × exp(−0.6664/0.07756) = 0.0001855
1 × exp(−0.6781/0.07756) = 0.0001594
1 × exp(−0.7934/0.07756) = 3.607e-05
1 × exp(−0.8007/0.07756) = 3.281e-05
1 × exp(−0.8198/0.07756) = 2.566e-05
The other 200 orderings add 8.51e-05.
Z = 1.043, so F = −kT ln Z = -0.0033 eV for the cell, or -0.07 meV/atom. The mean ΔE is 0.0139 eV, so S = ln Z + ⟨ΔE⟩/kT = 0.042 + 0.179 = 0.222 k for the cell, against ln 210 = 5.347 k for a random arrangement.

For F1 against temperature: the mean energy and the free energy of the arrangements (meV/atom above the lowest state, without vibrations), their entropy and heat capacity (k per atom), the lowest ordering's share, and the Warren–Cowley parameters of nearest shared sites (Ca-Sc), which are negative where unlike neighbours are commoner than by chance. Where the atoms' sizes differ much, that shell can miss the longer bonds, and since the parameters are normalised by the overall composition they can then pass their usual bounds. An ordering's symmetry copies count as arrangements here. A random arrangement's entropy is 0.107 k per atom.
100 K: E 0.0, F 0.0, S 0.000, C 0.000, lowest 100%, α -0.56
200 K: E 0.0, F 0.0, S 0.000, C 0.000, lowest 100%, α -0.56
300 K: E 0.0, F 0.0, S 0.000, C 0.000, lowest 100%, α -0.56
450 K: E 0.0, F 0.0, S 0.000, C 0.001, lowest 100%, α -0.56
600 K: E 0.0, F 0.0, S 0.001, C 0.004, lowest 99%, α -0.56
750 K: E +0.1, F 0.0, S 0.002, C 0.009, lowest 98%, α -0.56
900 K: E +0.3, F -0.1, S 0.004, C 0.015, lowest 96%, α -0.56
1050 K: E +0.5, F -0.1, S 0.007, C 0.021, lowest 93%, α -0.55
1200 K: E +0.8, F -0.3, S 0.010, C 0.027, lowest 88%, α -0.55
1500 K: E +1.7, F -0.6, S 0.018, C 0.038, lowest 79%, α -0.53
1800 K: E +2.8, F -1.2, S 0.025, C 0.048, lowest 69%, α -0.52

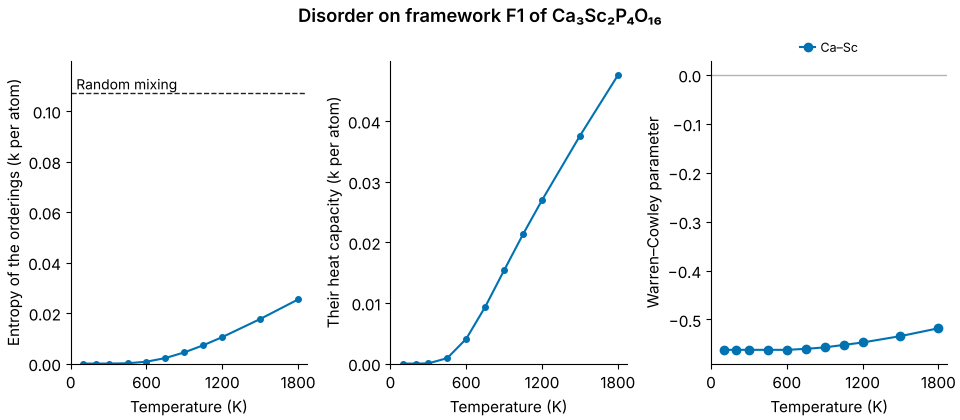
The orderings of framework F1 in equilibrium, without vibrations. Their entropy is 0.000 k per atom at 300 K and 0.004 at 900 K, against 0.107 for random mixing. A negative Warren–Cowley parameter means that unlike neighbours are commoner than by chance.

The lowest ordering of F1:
P1; a 4.930, b 8.608, c 15.013, α 86.0, β 89.4, γ 87.1
Ca 0.475 0.762 0.512
Ca 0.960 0.966 0.385
Ca 0.505 0.538 0.136
Ca 0.945 0.220 0.996
Ca 0.513 0.494 0.877
Ca 0.011 0.035 0.636
Sc 0.389 0.374 0.332
Sc 0.986 0.908 0.135
Sc 0.000 0.891 0.858
Sc 0.536 0.415 0.643
P 0.019 0.554 0.498
P 0.488 0.120 0.506
P 0.517 0.775 0.276
P 0.992 0.264 0.223
P 0.480 0.046 0.985
P 0.961 0.603 0.007
P 0.056 0.272 0.776
P 0.524 0.772 0.732
O 0.571 0.217 0.422
O 0.132 0.464 0.421
O 0.410 0.849 0.359
O 0.155 0.412 0.207
O 0.412 0.222 0.974
O 0.885 0.703 0.085
O 0.111 0.191 0.311
O 0.555 0.597 0.291
O 0.648 0.011 0.070
O 0.715 0.992 0.522
O 0.793 0.851 0.253
O 0.042 0.149 0.150
O 0.335 0.804 0.193
O 0.689 0.310 0.230
O 0.740 0.501 0.530
O 0.793 0.459 0.023
O 0.867 0.684 0.917
O 0.662 0.001 0.908
O 0.905 0.337 0.855
O 0.361 0.844 0.654
O 0.978 0.728 0.470
O 0.889 0.288 0.690
O 0.622 0.603 0.718
O 0.123 0.095 0.793
O 0.224 0.541 0.575
O 0.263 0.563 0.005
O 0.321 0.356 0.762
O 0.447 0.211 0.589
O 0.778 0.867 0.744
O 0.350 0.764 0.818
O 0.204 0.962 0.992
O 0.228 0.035 0.495
Ca has 6 to 8 O at 2.21–2.75 Å (uncounted ones from 2.81); Sc has 6 O at 2.00–2.42 Å; P has 4 O at 1.51–1.57 Å.
Volume 12.70 Å³/atom. Energy 0.0 meV/atom.

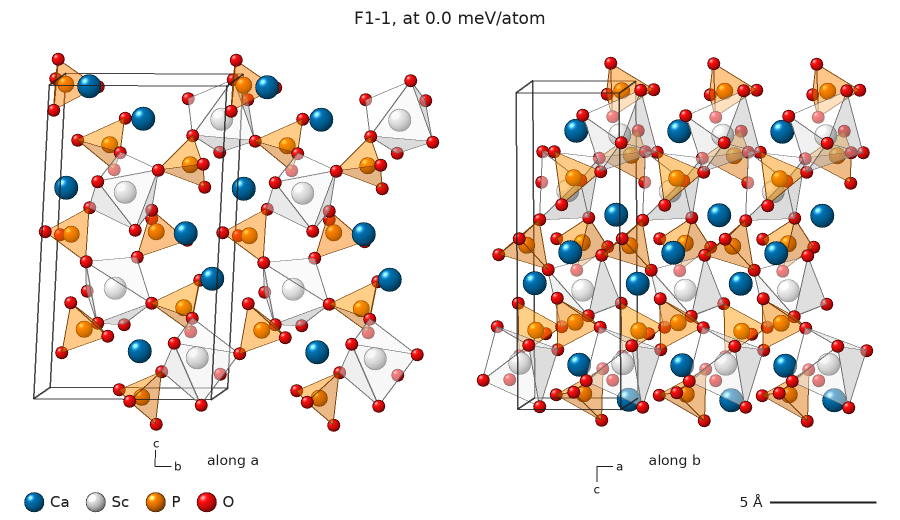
F1-1, at 0.0 meV/atom, seen along a (left) and along b (right), with its conventional cell outlined. Polyhedra are drawn round Sc and P, and the bonds of Ca are left out.

The special quasirandom structure of F1, relaxed:
P1; a 4.900, b 8.575, c 15.166, α 86.7, β 89.4, γ 86.7
Ca 0.456 0.746 0.508
Ca 0.971 0.981 0.388
Ca 0.419 0.369 0.336
Ca 0.518 0.551 0.144
Ca 0.988 0.921 0.142
Ca 0.515 0.493 0.878
Sc 0.976 0.227 0.998
Sc 0.011 0.886 0.858
Sc 0.044 0.022 0.644
Sc 0.501 0.414 0.646
P 0.991 0.549 0.506
P 0.486 0.107 0.525
P 0.537 0.782 0.284
P 0.004 0.281 0.209
P 0.484 0.071 0.960
P 0.974 0.603 0.004
P 0.036 0.257 0.774
P 0.536 0.769 0.734
O 0.581 0.184 0.440
O 0.111 0.452 0.435
O 0.393 0.849 0.365
O 0.150 0.433 0.204
O 0.375 0.244 0.946
O 0.868 0.704 0.076
O 0.102 0.179 0.290
O 0.587 0.605 0.298
O 0.673 0.066 0.040
O 0.728 0.000 0.562
O 0.808 0.864 0.274
O 0.083 0.189 0.124
O 0.383 0.811 0.196
O 0.696 0.312 0.210
O 0.708 0.496 0.538
O 0.821 0.448 0.013
O 0.890 0.676 0.911
O 0.655 0.011 0.885
O 0.880 0.300 0.858
O 0.351 0.841 0.660
O 0.944 0.725 0.479
O 0.855 0.261 0.691
O 0.621 0.597 0.720
O 0.142 0.082 0.779
O 0.188 0.544 0.586
O 0.281 0.568 0.005
O 0.275 0.363 0.762
O 0.369 0.206 0.600
O 0.800 0.861 0.737
O 0.375 0.767 0.821
O 0.210 0.986 0.973
O 0.243 0.003 0.514
Ca has 5 to 8 O at 2.21–2.65 Å; Sc has 6 or 7 O at 1.99–2.37 Å; P has 4 O at 1.49–1.58 Å.
Volume 12.70 Å³/atom. Energy +31.0 meV/atom.

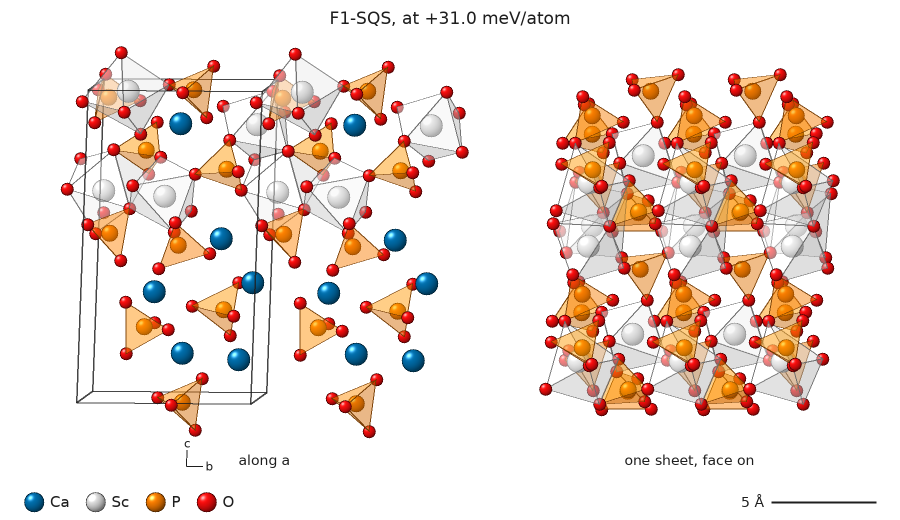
F1-SQS, at +31.0 meV/atom, seen along a (left) and as one sheet, face on (right), with its conventional cell outlined. Polyhedra are drawn round Sc and P, and the bonds of Ca are left out.

## Framework F2

Framework F2 was taken from state S2. In its cell of 50 atoms, Ca and Sc share sites, which gives 210 arrangements. With the shared sites taken as alike it has space group P1, and 1 symmetry operations map the cell on itself. Symmetry leaves 210 distinct ones, and all were relaxed.

At 300 K, kT = 0.02585 eV. For F2, the 10 largest terms g exp(−ΔE/kT), with ΔE in eV for the cell of 50 atoms above its lowest ordering, and g the number of arrangements that an ordering stands for:
1 × exp(−0.0000/0.02585) = 1
1 × exp(−0.4005/0.02585) = 1.874e-07
1 × exp(−0.4787/0.02585) = 9.082e-09
1 × exp(−0.6030/0.02585) = 7.428e-11
1 × exp(−0.6414/0.02585) = 1.679e-11
1 × exp(−0.7282/0.02585) = 5.845e-13
1 × exp(−0.7632/0.02585) = 1.512e-13
1 × exp(−0.8000/0.02585) = 3.636e-14
1 × exp(−0.8534/0.02585) = 4.599e-15
1 × exp(−0.9204/0.02585) = 3.458e-16
The other 200 orderings add -2.22e-16.
Z = 1, so F = −kT ln Z = 0.0000 eV for the cell, or 0.00 meV/atom. The mean ΔE is 0.0000 eV, so S = ln Z + ⟨ΔE⟩/kT = 0.000 + 0.000 = 0.000 k for the cell, against ln 210 = 5.347 k for a random arrangement.

At 900 K, kT = 0.07756 eV. For F2, the 10 largest terms g exp(−ΔE/kT), with ΔE in eV for the cell of 50 atoms above its lowest ordering, and g the number of arrangements that an ordering stands for:
1 × exp(−0.0000/0.07756) = 1
1 × exp(−0.4005/0.07756) = 0.005722
1 × exp(−0.4787/0.07756) = 0.002086
1 × exp(−0.6030/0.07756) = 0.0004204
1 × exp(−0.6414/0.07756) = 0.000256
1 × exp(−0.7282/0.07756) = 8.361e-05
1 × exp(−0.7632/0.07756) = 5.328e-05
1 × exp(−0.8000/0.07756) = 3.313e-05
1 × exp(−0.8534/0.07756) = 1.663e-05
1 × exp(−0.9204/0.07756) = 7.019e-06
The other 200 orderings add 1.956e-05.
Z = 1.009, so F = −kT ln Z = -0.0007 eV for the cell, or -0.01 meV/atom. The mean ΔE is 0.0038 eV, so S = ln Z + ⟨ΔE⟩/kT = 0.009 + 0.050 = 0.058 k for the cell, against ln 210 = 5.347 k for a random arrangement.

For F2 against temperature: the mean energy and the free energy of the arrangements (meV/atom above the lowest state, without vibrations), their entropy and heat capacity (k per atom), the lowest ordering's share, and the Warren–Cowley parameters of nearest shared sites (Ca-Sc), which are negative where unlike neighbours are commoner than by chance. Where the atoms' sizes differ much, that shell can miss the longer bonds, and since the parameters are normalised by the overall composition they can then pass their usual bounds. An ordering's symmetry copies count as arrangements here. A random arrangement's entropy is 0.107 k per atom.
100 K: E +0.5, F +0.5, S 0.000, C 0.000, lowest 100%, α -0.21
200 K: E +0.5, F +0.5, S 0.000, C 0.000, lowest 100%, α -0.21
300 K: E +0.5, F +0.5, S 0.000, C 0.000, lowest 100%, α -0.21
450 K: E +0.5, F +0.5, S 0.000, C 0.000, lowest 100%, α -0.21
600 K: E +0.5, F +0.5, S 0.000, C 0.001, lowest 100%, α -0.21
750 K: E +0.5, F +0.5, S 0.000, C 0.003, lowest 100%, α -0.22
900 K: E +0.5, F +0.4, S 0.001, C 0.006, lowest 99%, α -0.22
1050 K: E +0.6, F +0.4, S 0.002, C 0.011, lowest 98%, α -0.22
1200 K: E +0.8, F +0.4, S 0.004, C 0.017, lowest 96%, α -0.22
1500 K: E +1.4, F +0.2, S 0.009, C 0.031, lowest 91%, α -0.22
1800 K: E +2.4, F -0.1, S 0.016, C 0.046, lowest 83%, α -0.23

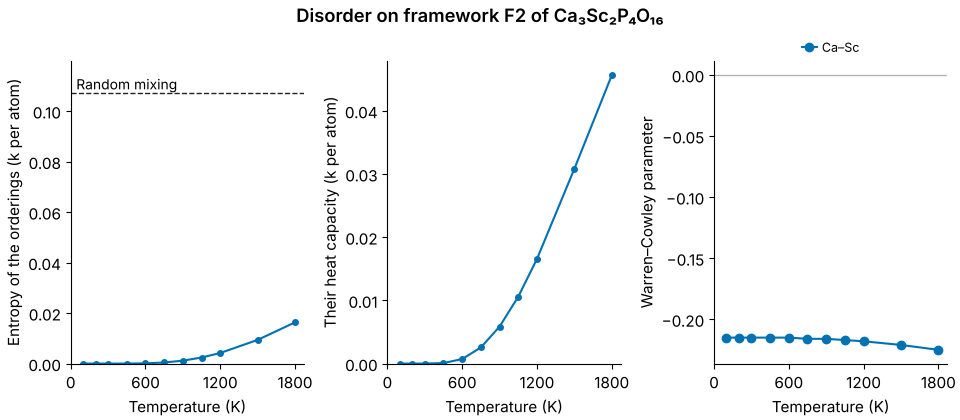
The orderings of framework F2 in equilibrium, without vibrations. Their entropy is 0.000 k per atom at 300 K and 0.001 at 900 K, against 0.107 for random mixing. A negative Warren–Cowley parameter means that unlike neighbours are commoner than by chance.

The lowest ordering of F2:
P1; a 4.967, b 8.684, c 14.825, α 85.6, β 89.9, γ 87.9
Ca 0.062 0.751 0.987
Ca 0.007 0.969 0.364
Ca 0.540 0.523 0.120
Ca 0.568 0.239 0.486
Ca 0.634 0.463 0.857
Ca 0.065 0.051 0.615
Sc 0.513 0.592 0.354
Sc 0.026 0.113 0.140
Sc 0.999 0.093 0.871
Sc 0.266 0.633 0.671
P 0.040 0.451 0.502
P 0.104 0.408 0.991
P 0.509 0.237 0.263
P 0.994 0.736 0.220
P 0.524 0.955 0.016
P 0.537 0.881 0.496
P 0.847 0.757 0.774
P 0.465 0.232 0.728
O 0.591 0.797 0.410
O 0.820 0.482 0.431
O 0.672 0.165 0.344
O 0.735 0.647 0.237
O 0.318 0.477 0.461
O 0.169 0.317 0.080
O 0.914 0.910 0.207
O 0.427 0.407 0.275
O 0.361 0.004 0.095
O 0.842 0.504 0.997
O 0.250 0.145 0.255
O 0.137 0.676 0.139
O 0.681 0.240 0.177
O 0.167 0.720 0.307
O 0.008 0.548 0.583
O 0.788 0.972 0.510
O 0.074 0.305 0.912
O 0.336 0.981 0.932
O 0.011 0.604 0.798
O 0.197 0.153 0.751
O 0.602 0.783 0.027
O 0.457 0.772 0.577
O 0.422 0.410 0.716
O 0.882 0.870 0.847
O 0.034 0.278 0.531
O 0.309 0.005 0.480
O 0.553 0.712 0.767
O 0.573 0.164 0.644
O 0.978 0.819 0.686
O 0.657 0.206 0.810
O 0.793 0.045 0.004
O 0.327 0.521 0.970
Ca has 6 to 8 O at 2.24–2.75 Å (uncounted ones from 2.78); Sc has 5 or 6 O at 2.02–2.27 Å; P has 4 O at 1.51–1.57 Å.
Volume 12.74 Å³/atom. Energy +0.5 meV/atom.

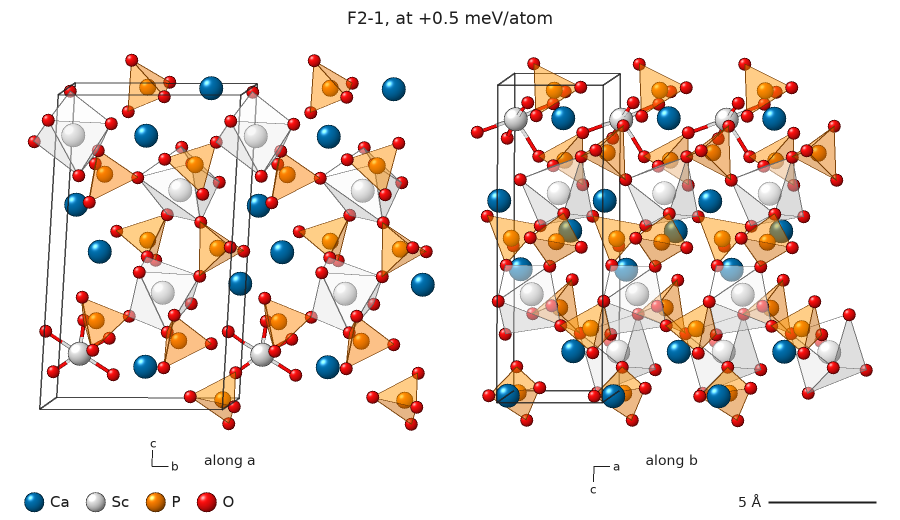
F2-1, at +0.5 meV/atom, seen along a (left) and along b (right), with its conventional cell outlined. Polyhedra are drawn round Sc and P where four to nine neighbours enclose it, and the bonds of Ca are left out.

The special quasirandom structure of F2, relaxed:
P1; a 5.006, b 8.822, c 14.692, α 94.2, β 90.2, γ 90.9
Ca 0.935 0.755 0.003
Ca 0.497 0.591 0.639
Ca 0.464 0.531 0.876
Ca 0.364 0.451 0.143
Ca 0.013 0.085 0.131
Ca 0.897 0.038 0.388
Sc 0.008 0.977 0.645
Sc 0.979 0.112 0.865
Sc 0.374 0.242 0.515
Sc 0.729 0.637 0.331
P 0.947 0.428 0.494
P 0.905 0.413 0.007
P 0.494 0.227 0.734
P 0.008 0.749 0.770
P 0.468 0.947 0.973
P 0.460 0.900 0.514
P 0.148 0.743 0.228
P 0.561 0.246 0.287
O 0.345 0.822 0.594
O 0.162 0.443 0.568
O 0.318 0.162 0.650
O 0.249 0.648 0.761
O 0.668 0.405 0.534
O 0.839 0.319 0.918
O 0.103 0.921 0.781
O 0.572 0.392 0.727
O 0.648 0.998 0.897
O 0.155 0.512 0.996
O 0.753 0.129 0.733
O 0.833 0.699 0.845
O 0.324 0.216 0.819
O 0.860 0.756 0.676
O 0.948 0.562 0.436
O 0.232 0.011 0.494
O 0.952 0.319 0.087
O 0.632 0.967 0.061
O 0.996 0.589 0.218
O 0.820 0.165 0.263
O 0.385 0.780 0.955
O 0.547 0.799 0.432
O 0.588 0.422 0.299
O 0.106 0.834 0.147
O 0.025 0.277 0.443
O 0.706 0.005 0.543
O 0.443 0.707 0.240
O 0.490 0.183 0.381
O 0.016 0.819 0.315
O 0.356 0.216 0.212
O 0.200 0.037 0.978
O 0.674 0.524 0.026
Ca has 6 or 7 O at 2.21–2.77 Å (uncounted ones from 2.83); Sc has 6 or 7 O at 2.00–2.52 Å; P has 4 O at 1.51–1.58 Å.
Volume 12.94 Å³/atom. Energy +40.3 meV/atom.

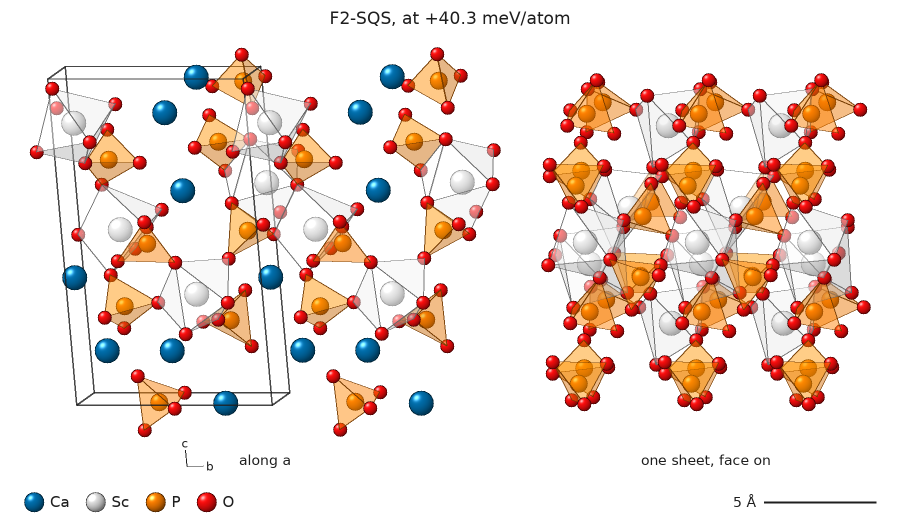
F2-SQS, at +40.3 meV/atom, seen along a (left) and as one sheet, face on (right), with its conventional cell outlined. Polyhedra are drawn round Sc and P, and the bonds of Ca are left out.

## Framework F3

Framework F3 was taken from state S5. In its cell of 50 atoms, Ca and Sc share sites, which gives 210 arrangements. With the shared sites taken as alike it has space group P1, and 2 symmetry operations map the cell on itself. Symmetry leaves 110 distinct ones, and all were relaxed.

At 300 K, kT = 0.02585 eV. For F3, the 10 largest terms g exp(−ΔE/kT), with ΔE in eV for the cell of 50 atoms above its lowest ordering, and g the number of arrangements that an ordering stands for:
1 × exp(−0.0000/0.02585) = 1
2 × exp(−0.3163/0.02585) = 9.733e-06
2 × exp(−0.4974/0.02585) = 8.829e-09
2 × exp(−0.5544/0.02585) = 9.736e-10
2 × exp(−0.5805/0.02585) = 3.547e-10
2 × exp(−0.6040/0.02585) = 1.427e-10
2 × exp(−0.6462/0.02585) = 2.794e-11
1 × exp(−0.6665/0.02585) = 6.37e-12
2 × exp(−0.6850/0.02585) = 6.216e-12
2 × exp(−0.7414/0.02585) = 7.002e-13
The other 100 orderings add 7.494e-13.
Z = 1, so F = −kT ln Z = 0.0000 eV for the cell, or 0.00 meV/atom. The mean ΔE is 0.0000 eV, so S = ln Z + ⟨ΔE⟩/kT = 0.000 + 0.000 = 0.000 k for the cell, against ln 210 = 5.347 k for a random arrangement.

At 900 K, kT = 0.07756 eV. For F3, the 10 largest terms g exp(−ΔE/kT), with ΔE in eV for the cell of 50 atoms above its lowest ordering, and g the number of arrangements that an ordering stands for:
1 × exp(−0.0000/0.07756) = 1
2 × exp(−0.3163/0.07756) = 0.03389
2 × exp(−0.4974/0.07756) = 0.003281
2 × exp(−0.5544/0.07756) = 0.001573
2 × exp(−0.5805/0.07756) = 0.001124
2 × exp(−0.6040/0.07756) = 0.0008294
2 × exp(−0.6462/0.07756) = 0.0004817
2 × exp(−0.6850/0.07756) = 0.0002919
1 × exp(−0.6665/0.07756) = 0.0001854
2 × exp(−0.7414/0.07756) = 0.000141
The other 100 orderings add 0.0004229.
Z = 1.042, so F = −kT ln Z = -0.0032 eV for the cell, or -0.06 meV/atom. The mean ΔE is 0.0148 eV, so S = ln Z + ⟨ΔE⟩/kT = 0.041 + 0.191 = 0.233 k for the cell, against ln 210 = 5.347 k for a random arrangement.

For F3 against temperature: the mean energy and the free energy of the arrangements (meV/atom above the lowest state, without vibrations), their entropy and heat capacity (k per atom), the lowest ordering's share, and the Warren–Cowley parameters of nearest shared sites (Ca-Sc), which are negative where unlike neighbours are commoner than by chance. Where the atoms' sizes differ much, that shell can miss the longer bonds, and since the parameters are normalised by the overall composition they can then pass their usual bounds. An ordering's symmetry copies count as arrangements here. A random arrangement's entropy is 0.107 k per atom.
100 K: E +4.4, F +4.4, S 0.000, C 0.000, lowest 100%, α -0.12
200 K: E +4.4, F +4.4, S 0.000, C 0.000, lowest 100%, α -0.12
300 K: E +4.4, F +4.4, S 0.000, C 0.000, lowest 100%, α -0.12
450 K: E +4.4, F +4.4, S 0.000, C 0.001, lowest 100%, α -0.12
600 K: E +4.4, F +4.4, S 0.001, C 0.004, lowest 100%, α -0.12
750 K: E +4.5, F +4.4, S 0.002, C 0.010, lowest 98%, α -0.12
900 K: E +4.7, F +4.3, S 0.005, C 0.019, lowest 96%, α -0.13
1050 K: E +5.0, F +4.3, S 0.008, C 0.031, lowest 92%, α -0.13
1200 K: E +5.5, F +4.1, S 0.013, C 0.043, lowest 87%, α -0.14
1500 K: E +6.9, F +3.6, S 0.025, C 0.065, lowest 74%, α -0.15
1800 K: E +8.7, F +2.8, S 0.038, C 0.075, lowest 60%, α -0.17

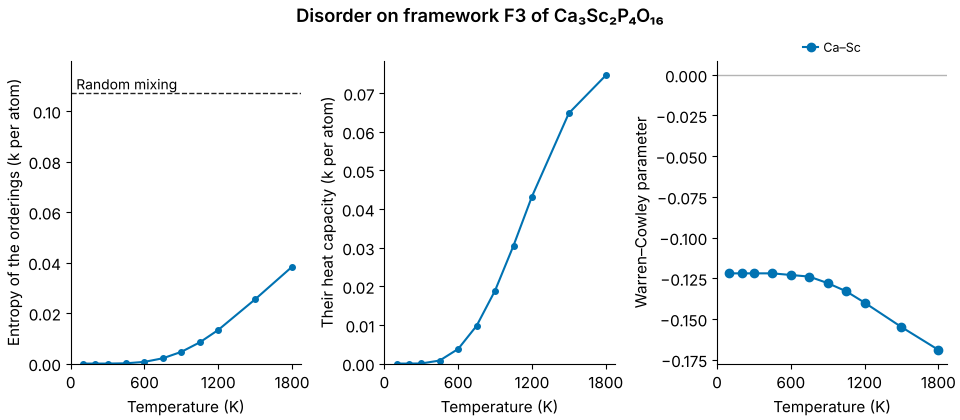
The orderings of framework F3 in equilibrium, without vibrations. Their entropy is 0.000 k per atom at 300 K and 0.005 at 900 K, against 0.107 for random mixing. A negative Warren–Cowley parameter means that unlike neighbours are commoner than by chance.

The lowest ordering of F3:
P1; a 4.879, b 8.674, c 8.762, α 116.7, β 95.3, γ 102.6
Ca 0.068 0.013 0.264
Ca 0.473 0.752 0.361
Ca 0.661 0.278 0.652
Sc 0.830 0.721 0.750
Sc 0.132 0.274 0.041
P 0.488 0.974 0.034
P 0.074 0.009 0.604
P 0.739 0.545 0.035
P 0.186 0.458 0.487
O 0.933 0.829 0.594
O 0.240 0.822 0.891
O 0.958 0.706 0.190
O 0.939 0.488 0.585
O 0.548 0.937 0.187
O 0.191 0.164 0.790
O 0.079 0.404 0.294
O 0.674 0.582 0.881
O 0.392 0.147 0.107
O 0.847 0.044 0.503
O 0.461 0.504 0.099
O 0.286 0.306 0.494
O 0.836 0.373 0.956
O 0.434 0.633 0.568
O 0.772 0.996 0.965
O 0.320 0.995 0.509
Ca has 6 to 8 O at 2.25–2.79 Å (uncounted ones from 2.88); Sc has 6 O at 2.02–2.42 Å; P has 4 O at 1.52–1.57 Å.
Volume 12.62 Å³/atom. Energy +4.4 meV/atom.

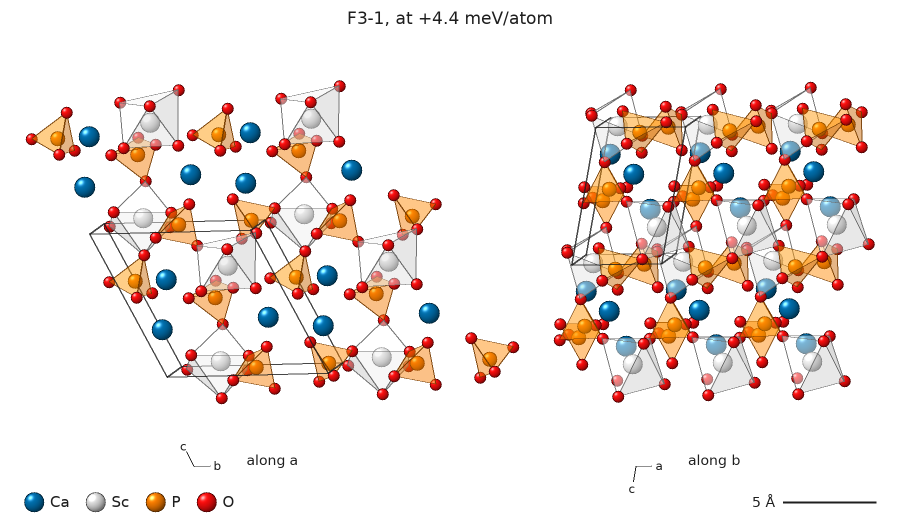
F3-1, at +4.4 meV/atom, seen along a (left) and along b (right), with its conventional cell outlined. Polyhedra are drawn round Sc and P, and the bonds of Ca are left out.

The special quasirandom structure of F3, relaxed:
P1; a 8.913, b 9.220, c 9.616, α 109.5, β 106.2, γ 109.8
Ca 0.086 0.106 0.858
Ca 0.558 0.327 0.968
Ca 0.570 0.610 0.340
Ca 0.059 0.830 0.480
Ca 0.117 0.822 0.095
Ca 0.351 0.638 0.955
Sc 0.599 0.323 0.575
Sc 0.849 0.141 0.483
Sc 0.822 0.083 0.046
Sc 0.332 0.600 0.552
P 0.282 0.255 0.229
P 0.258 0.284 0.671
P 0.387 0.940 0.883
P 0.921 0.358 0.876
P 0.788 0.746 0.721
P 0.751 0.780 0.176
P 0.878 0.415 0.388
P 0.432 0.878 0.396
O 0.418 0.266 0.662
O 0.904 0.708 0.833
O 0.273 0.994 0.781
O 0.593 0.067 0.473
O 0.358 0.290 0.112
O 0.240 0.427 0.635
O 0.935 0.282 0.997
O 0.823 0.382 0.520
O 0.785 0.915 0.820
O 0.769 0.879 0.351
O 0.583 0.088 0.970
O 0.927 0.229 0.727
O 0.878 0.237 0.300
O 0.743 0.357 0.816
O 0.596 0.582 0.615
O 0.590 0.599 0.096
O 0.918 0.764 0.197
O 0.399 0.217 0.346
O 0.752 0.451 0.281
O 0.077 0.538 0.953
O 0.854 0.781 0.597
O 0.708 0.870 0.076
O 0.476 0.794 0.507
O 0.326 0.905 0.006
O 0.282 0.423 0.329
O 0.287 0.335 0.848
O 0.068 0.567 0.466
O 0.411 0.762 0.230
O 0.385 0.772 0.777
O 0.267 0.893 0.384
O 0.091 0.098 0.124
O 0.085 0.112 0.553
Ca has 6 to 9 O at 2.25–2.72 Å (uncounted ones from 2.76); Sc has 6 O at 2.01–2.34 Å; P has 4 O at 1.49–1.59 Å.
Volume 12.57 Å³/atom. Energy +16.0 meV/atom.

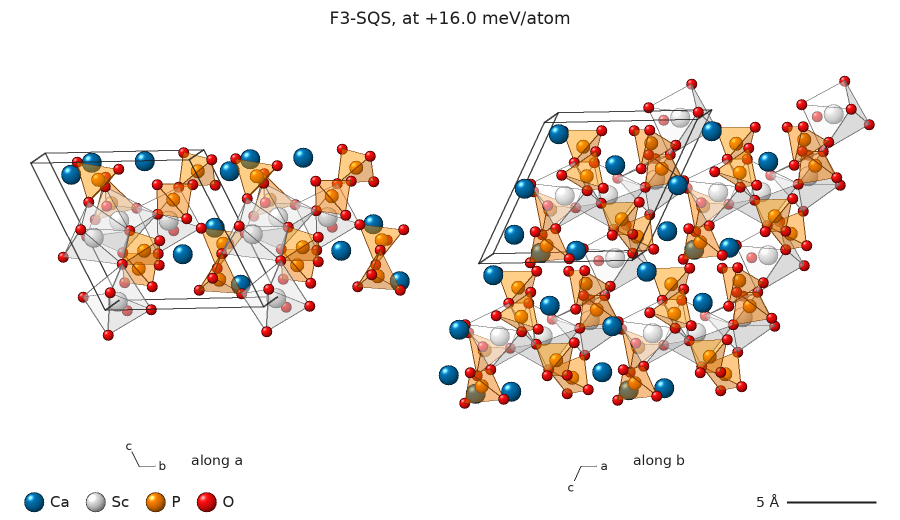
F3-SQS, at +16.0 meV/atom, seen along a (left) and along b (right), with its conventional cell outlined. Polyhedra are drawn round Sc and P, and the bonds of Ca are left out.

## Competing phases

107 phases of these elements were relaxed in the same potential. They are known or predicted structures, some with an element swapped. The lowest mixture of them with the composition Ca3Sc2P4O16, by shares of the atoms, with formation energies in eV per atom:
0.4800 of ScPO4 (I41/amd), -3.2706
0.5200 of Ca3P2O8 (R3), -3.2315
The mixture's formation energy is -3.2503 and that of the lowest state of Ca3Sc2P4O16 is -3.2247 eV per atom, so the crystal lies 25.5 meV/atom above the mixture at 0 K, without zero-point energy. At 0 K in this potential, Ca3Sc2P4O16 is unstable against decomposition into ScPO4 and Ca3P2O8. A competing phase that the list lacks would raise that height.

Other phases, with the space group that each started in, its formation energy in eV per atom and its height in meV per atom above that mixture's plane, which isn't unique, as the mixture has fewer phases than elements:
P (Cmce) 0.000, 0
Sc2O3 (Ia-3) -3.935, 0
P (P2/c) 0.006, +6
P (P-1) 0.009, +10
Ca3P2O8 (R-3m) -3.220, +12
Ca10P6O25 (P3) -3.228, +28
Ca10P6O25 (P-6) -3.227, +29
Sc2O3 (R-3c) -3.901, +34
Ca2P2O7 (P41) -3.103, +36
Ca2P2O7 (P21/c) -3.094, +45
Ca2P2O7 (C2/m) -3.080, +60
Ca3P2O8 (P21/c) -3.170, +61
Ca11P7O28 (R3c) -3.172, +64
Ca4P2O9 (P21) -3.232, +67
Sc2O3 (C2/m) -3.867, +68
CaP7 (P21/c) -0.373, +73
Ca5P3O12 (P63/m) -3.166, +74
CaP15 (P-1) -0.138, +84
Ca5P3O13 (P-3) -3.186, +86
CaP8 (P-1) -0.293, +103
CaP10 (Cmc21) -0.217, +108
P (Pmna) 0.109, +109
CaSc2O4 (Pnma) -3.765, +114
Ca5P3O13 (P63/m) -3.154, +118
Ca5P3O13 (P63) -3.154, +118
Ca4P6O19 (P-1) -2.925, +131
ScP5 (P21/m) -0.526, +136
CaP5 (P21) -0.435, +160
CaP4 (P21/c) -0.552, +162
Ca3P14 (P21/c) -0.468, +162
CaP3 (P-1) -0.721, +170
CaP3 (C2/m) -0.719, +172
CaP5 (P21/m) -0.416, +178
CaP2O6 (Cc) -2.820, +186
CaP2O6 (P21/c) -2.816, +189
CaP3 (C2/m) -0.702, +190
CaP2O6 (Cc) -2.801, +204
ScP3O9 (I-43d) -2.785, +230
ScP3O9 (Cc) -2.785, +230
ScP3O9 (Cc) -2.779, +236
Ca5P3O14 (P63/m) -3.033, +268
Ca2P6O17 (P21) -2.656, +290
CaP2 (P21/c) -0.852, +337
CaP4O11 (P21/c) -2.573, +341
CaP4O11 (Cmce) -2.572, +341
Ca5P8 (C2/m) -1.024, +347
ScP (Fm-3m) -1.635, +348
CaSc4O6 (Cmcm) -3.488, +414
Ca2P3 (P2/c) -0.984, +442
CaO (Fm-3m) -3.267, +473
Ca3P4 (Fdd2) -1.052, +476
CaO (Cmcm) -3.207, +533
PO2 (Pnma) -2.065, +544
CaP (P-62m) -1.214, +569
P2O5 (Pnma) -2.215, +581
P2O5 (Fdd2) -2.207, +589
PO2 (C2/c) -2.016, +594
P4O9 (R-3c) -2.112, +598
P2O5 (P212121) -2.194, +602
P2O5 (R3c) -2.167, +629
Ca11P10 (I4/mmm) -1.186, +682
Sc6P5 (C2/m) -1.478, +686
Ca5P4 (Cmce) -1.259, +722
Ca5P4 (Pnma) -1.259, +722
Ca4P2O (I4/mmm) -1.869, +728
Ca4P3 (Pbam) -1.271, +766
ScO (Fm-3m) -3.108, +832
Sc4P3 (I-43d) -1.414, +854
Ca3P2 (C2/m) -1.266, +874
Ca3P2 (Ia-3) -1.247, +893
Ca3P2 (I-42d) -1.241, +898
CaP2O8 (P21/c) -2.262, +909
Sc3P2 (Pnma) -1.370, +1010
Ca8P5 (Amm2) -1.184, +1010
Ca5P3 (P63/mcm) -1.190, +1038
Ca5P3 (Pnma) -1.172, +1057
Sc3P2 (P4/m) -1.307, +1074
Sc5P3 (Pnma) -1.274, +1206
Ca2P (I4/mmm) -0.985, +1392
Sc2P (P4/nmm) -1.094, +1550
CaO2 (C2/c) -2.219, +1579
CaO2 (C2/c) -2.214, +1584
Sc6P2O (P21/c) -1.471, +1608
CaO2 (Cmcm) -2.151, +1647
CaO2 (I4/mmm) -2.136, +1662
Sc7P3 (I4/mcm) -1.021, +1756
Sc7P3 (P63mc) -1.014, +1763
Sc2O (I41/amd) -2.138, +1812
Sc5P2 (C2/c) -0.956, +1878
Sc3P (Pnma) -0.863, +2113
Sc5O2 (C2/c) -1.770, +2182
Sc3O (P63/mcm) -1.574, +2380
Sc4O (Cmce) -1.243, +2714
Ca (Fm-3m) 0.000, +3566
Ca (P63/mmc) 0.002, +3568
Ca (Im-3m) 0.017, +3582
O2 (P41212) -0.002, +3912
O2 (C2/m) 0.000, +3914
Sc (P63/mmc) 0.000, +3967
Sc (Fm-3m) 0.056, +4024
Sc (Im-3m) 0.091, +4058

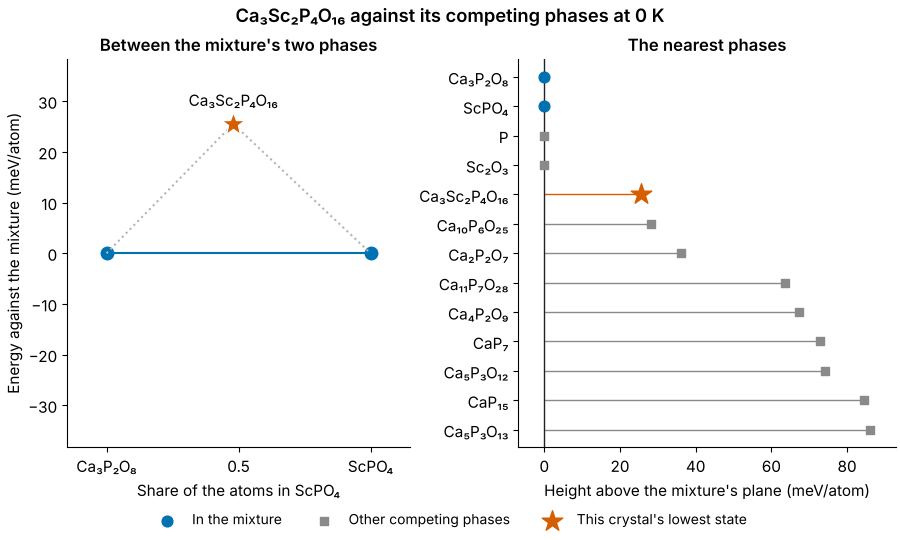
At 0 K the lowest state of Ca3Sc2P4O16 lies 25.5 meV/atom above the lowest mixture of the competing phases that were tried, which by shares of the atoms is 52% Ca3P2O8 and 48% ScPO4. On the right, the lowest form of each nearby phase is set against a plane through the mixture's energies. With fewer phases than elements that plane isn't unique, so the other phases' heights depend on its choice.

## The polymorphs against temperature

A polymorph is one ordered structure, or one framework with all its orderings, and states of nearly the same structure count as one. Its free energy is its static energy, with the free energy of its own orderings if it has any, plus harmonic vibrations, which for a framework are interpolated between those of up to three orderings. The symmetry copies of a framework's lowest ordering don't count as entropy in it, though some may remain where its symmetry wasn't found. Polymorphs don't mix: at each temperature the crystal takes the one of lowest free energy. The harmonic estimate flatters floppy frameworks, above all when hot, and knows nothing of melting. Orderings are worked out for only a few frameworks at most, so any other polymorph has no entropy of mixing, and its free energy is an upper bound.

The polymorphs in order of free energy at 300 K, with the space group (at a tolerance of its own, so it can differ from the other tables') and the volume in Å³/atom of the lowest state, and the energy in meV per atom above the products: static, and then the free energy at 100, 300, 600 and 900 K:
F2, P1, 12.74: +26.0; +24.5, +22.3, +18.8, +15.2 (orderings of one framework)
F1, P1, 12.70: +25.5; +24.3, +22.7, +20.0, +17.1 (orderings of one framework)
F3, P1, 12.62: +29.9; +27.6, +24.3, +18.9, +13.4 (orderings of one framework)
S9, P1, 12.82: +30.2; +28.9, +26.8, +23.5, +20.2
S16, P1, 12.84: +33.5; +31.9, +29.7, +26.1, +22.4
S20, P1, 13.03: +34.2; +32.5, +30.0, +25.8, +21.6
S25, P1, 13.07: +35.3; +33.4, +30.5, +25.9, +21.2
S23, P1, 12.83: +35.0; +33.2, +30.9, +27.0, +23.1
S19, P1, 12.72: +34.0; +32.8, +31.4, +28.9, +26.4
S26, P1, 12.92: +35.6; +33.8, +31.6, +27.7, +23.8
S24, P-1, 12.43: +35.2; +34.0, +32.2, +29.4, +26.6
S30, P1, 12.86: +36.2; +34.5, +32.3, +28.5, +24.8
S31, P1, 12.96: +37.1; +35.1, +32.3, +27.7, +23.0
S38, P1, 13.13: +39.0; +37.0, +34.2, +29.7, +25.0
S46, P1, 13.06: +40.1; +38.0, +34.9, +30.0, +24.9
S521, P1, 13.69: +59.6; +57.5, +54.5, +49.5, +44.4 (vibrations borrowed from the most alike state)

Would Ca3Sc2P4O16 split into other compounds? At each temperature in K, its lowest polymorph, that polymorph's free energy in meV per atom above the products', so that it splits where this is positive, and the reaction:
0 (static): S1, +25.5; Ca3Sc2P4O16 → 2 ScPO4 + Ca3P2O8
100: F1, +24.3; Ca3Sc2P4O16 → 2 ScPO4 + Ca3P2O8
200: F2, +23.5; Ca3Sc2P4O16 → 2 ScPO4 + Ca3P2O8
300: F2, +22.3; Ca3Sc2P4O16 → 2 ScPO4 + Ca3P2O8
450: F2, +20.6; Ca3Sc2P4O16 → 2 ScPO4 + Ca3P2O8
600: F2, +18.8; Ca3Sc2P4O16 → 2 ScPO4 + Ca3P2O8
750: F3, +16.2; Ca3Sc2P4O16 → 2 ScPO4 + Ca3P2O8
900: F3, +13.4; Ca3Sc2P4O16 → 2 ScPO4 + Ca3P2O8

In this potential, at 100, 200, 300, 450, 600, 750 and 900 K Ca3Sc2P4O16 is unstable, and would split into Ca3P2O8 and ScPO4. The products are the lowest mixture of the competing phases at each temperature, as ordered harmonic solids or ideal gases at 1 bar. There are no liquids, so a temperature at which a gas appears is rough. They form no solid solutions, which flatters a hot crystal. Nothing here says how fast it would split.

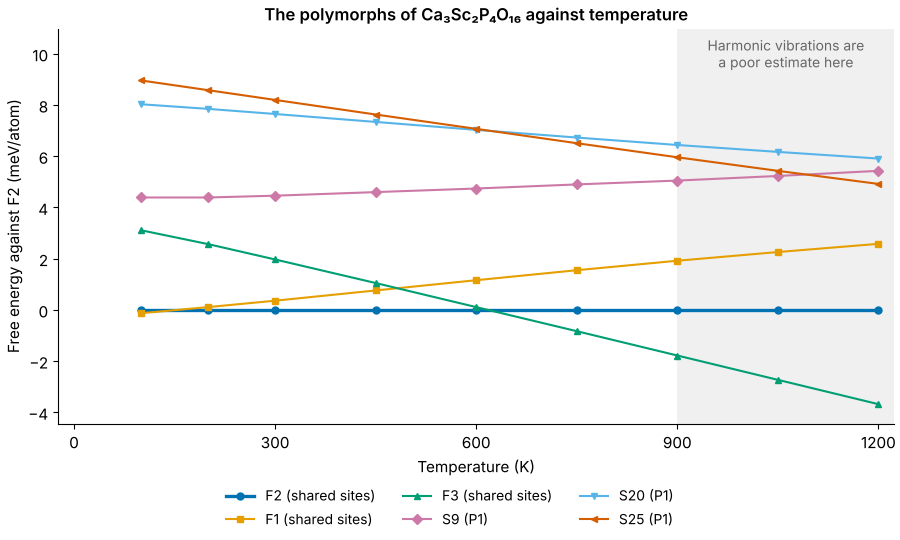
The free energies of the 6 polymorphs that come nearest to the lowest at some temperature up to 900 K, each with harmonic vibrations and any orderings of its own. The lowest is F1 at 100 K, F2 from 200 to 600 K and F3 from 750 to 900 K. The next is F1 at 300 K, 0.4 meV/atom higher, and F2 at 900 K, 1.8 meV/atom higher.

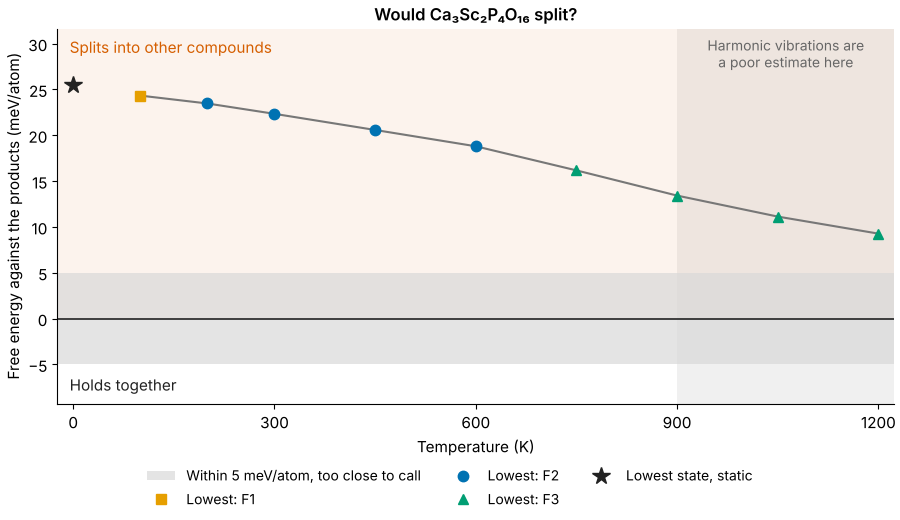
The free energy of the lowest polymorph against the lowest products at each temperature, in the learned potential with harmonic vibrations on both sides. It lies at +22.3 meV/atom at 300 K and +13.4 at 900 K. The products are Ca3P2O8 and ScPO4 at 300 K, and the same at 900 K. They form no solid solutions, and nothing is allowed to melt.
